# Powder patterns and thermal motion: Y2Si3Se3F30, polymorph F2

DFT here is VASP in r²SCAN+rVV10.

The nominal charges in Y2Si3Se3F30 are Y +3, Si +4, Se +4 and F -1.

The phonons here are calculated in the learned interatomic potential that was used for the structure search.

A powder pattern is how a laboratory would recognise the phase. The lines' places follow from the cell by Bragg's law, λ = 2d sin θ, and their strengths from the structure factor F = Σ f·exp(−2π² g·U·g)·exp(2πi g·r), summed over the atoms. Here g is the reciprocal vector of length 1/d, r an atom's place, U its tensor of mean square displacements, and f its scattering strength. For X-rays f starts at the atomic number and falls with sin θ/λ, and for neutrons it's a fixed length, which doesn't grow with the atomic number. Both come from standard tables for neutral, natural atoms. The wavelength is set to λ = 1.5406 Å (copper Kα₁) throughout.

Polymorph F2's values are those of ordering F2-1 (P1, 38 atoms) alone. It stands for 100% of the weight at 300 K, which is its own and that of any other orderings that weren't calculated and are assigned to it. It is periodic, so disorder among the sites isn't included.

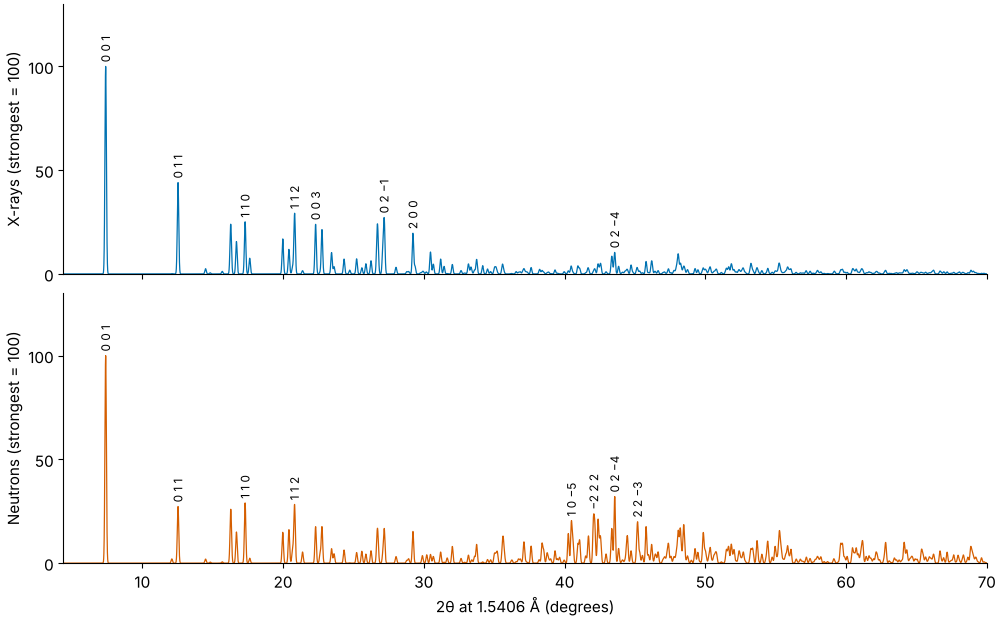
The calculated powder pattern of F2, for X-rays (top) and neutrons (bottom). Lines are given a full width of 0.12°, and some strong peaks are labelled, in the conventional cell of F2, by the reflection that adds the most at their top.

## Polymorph F2

DFT's static cell, in P1, has a = 6.129, b = 7.628 and c = 12.024 Å, with α = 75.9°, β = 86.6° and γ = 80.4°. The thermal strain comes from the learned potential's phonons in twelve strained cells. To first order it is the elastic compliance times Σ E·γ/V, where E is a mode's energy with its zero-point part, γ its Grüneisen tensor and V the volume. At 300 K that gives 1.09%, 0.32% and 2.55% along a, b and c. The cell then has a = 6.196, b = 7.653 and c = 12.332 Å, with α = 75.6°, β = 87.7° and γ = 80.2°, which is 3.8% larger in volume. The fractional coordinates are left as DFT's.

### Thermal motion

An atom of mass m has U = Σ E·e·e*/(m·ω²), averaged over the mesh's wave vectors and summed over the branches, where E is a mode's energy with its zero-point part and e the atom's part of its eigenvector. These come from the learned potential's harmonic phonons, on a mesh of 10×8×6. A finite mesh misses a little of the longest waves' motion. At 300 K the distinct sites have the following, in Å², with B = 8π²U for the mean.

| Element and Wyckoff letter | x | y | z | Least U | Middle | Greatest | Mean U | B |
| --- | --- | --- | --- | --- | --- | --- | --- | --- |
| F a | 0.2987 | 0.6008 | 0.1989 | 0.0168 | 0.0230 | 0.0355 | 0.0251 | 1.98 |
| F a | 0.6822 | 0.0124 | 0.2747 | 0.0104 | 0.0169 | 0.0264 | 0.0179 | 1.41 |
| F a | 0.7181 | 0.3197 | 0.0464 | 0.0220 | 0.0566 | 0.0839 | 0.0542 | 4.28 |
| F a | 0.6770 | 0.5190 | 0.3425 | 0.0134 | 0.0174 | 0.0214 | 0.0174 | 1.37 |
| F a | 0.2153 | 0.8063 | 0.5738 | 0.0222 | 0.0295 | 0.0756 | 0.0424 | 3.35 |
| F a | 0.3258 | 0.5325 | 0.4424 | 0.0112 | 0.0146 | 0.0283 | 0.0180 | 1.42 |
| F a | 0.7145 | 0.8930 | 0.0651 | 0.0233 | 0.0350 | 0.0621 | 0.0401 | 3.17 |
| F a | 0.8658 | 0.4695 | 0.5105 | 0.0103 | 0.0171 | 0.0253 | 0.0175 | 1.38 |
| F a | 0.2691 | 0.2080 | 0.7231 | 0.0387 | 0.0543 | 0.0632 | 0.0520 | 4.11 |
| F a | 0.9339 | 0.6964 | 0.9435 | 0.0190 | 0.0393 | 0.0689 | 0.0424 | 3.35 |
| F a | 0.0285 | 0.0004 | 0.1688 | 0.0180 | 0.0239 | 0.0247 | 0.0222 | 1.75 |
| F a | 0.9538 | 0.6167 | 0.7044 | 0.0444 | 0.0895 | 0.2933 | 0.1424 | 11.24 |
| F a | 0.5143 | 0.9782 | 0.6364 | 0.0199 | 0.0258 | 0.0636 | 0.0364 | 2.87 |
| F a | 0.9696 | 0.7542 | 0.3277 | 0.0075 | 0.0170 | 0.0340 | 0.0195 | 1.54 |
| F a | 0.2933 | 0.6893 | 0.7883 | 0.0273 | 0.0718 | 0.1289 | 0.0760 | 6.00 |
| F a | 0.5338 | 0.9553 | 0.8441 | 0.0209 | 0.0520 | 0.1176 | 0.0635 | 5.01 |
| F a | 0.3226 | 0.3641 | 0.0825 | 0.0235 | 0.0468 | 0.0571 | 0.0425 | 3.35 |
| F a | 0.1682 | 0.2010 | 0.4815 | 0.0089 | 0.0186 | 0.0264 | 0.0180 | 1.42 |
| F a | 0.5101 | 0.6312 | 0.0145 | 0.0215 | 0.0397 | 0.0630 | 0.0414 | 3.27 |
| F a | 0.5346 | 0.2708 | 0.8448 | 0.0242 | 0.0631 | 0.1284 | 0.0719 | 5.68 |
| F a | 0.2199 | 0.9513 | 0.3446 | 0.0109 | 0.0142 | 0.0290 | 0.0180 | 1.42 |
| F a | 0.6103 | 0.2691 | 0.4939 | 0.0085 | 0.0198 | 0.0328 | 0.0204 | 1.61 |
| F a | 0.5784 | 0.7275 | 0.4665 | 0.0075 | 0.0170 | 0.0302 | 0.0182 | 1.44 |
| F a | 0.9382 | 0.2168 | 0.2851 | 0.0088 | 0.0192 | 0.0316 | 0.0198 | 1.57 |
| F a | 0.3840 | 0.2726 | 0.3011 | 0.0089 | 0.0183 | 0.0300 | 0.0191 | 1.51 |
| F a | 0.8637 | 0.9729 | 0.4440 | 0.0124 | 0.0170 | 0.0228 | 0.0174 | 1.37 |
| F a | 0.8994 | 0.5784 | 0.1552 | 0.0207 | 0.0249 | 0.0304 | 0.0253 | 2.00 |
| F a | 0.0118 | 0.0003 | 0.9379 | 0.0203 | 0.0549 | 0.1051 | 0.0601 | 4.75 |
| F a | 0.5207 | 0.4685 | 0.6195 | 0.0177 | 0.0205 | 0.0281 | 0.0221 | 1.75 |
| F a | 0.9699 | 0.9442 | 0.7167 | 0.0247 | 0.0622 | 0.1685 | 0.0851 | 6.72 |
| Si a | 0.5934 | 0.4998 | 0.4814 | 0.0068 | 0.0124 | 0.0193 | 0.0128 | 1.01 |
| Si a | 0.9535 | 0.9841 | 0.3059 | 0.0066 | 0.0125 | 0.0215 | 0.0136 | 1.07 |
| Si a | 0.1086 | 0.7611 | 0.6975 | 0.0275 | 0.0417 | 0.0518 | 0.0404 | 3.19 |
| Se a | 0.9826 | 0.8057 | 0.0465 | 0.0185 | 0.0229 | 0.0335 | 0.0250 | 1.97 |
| Se a | 0.5377 | 0.4431 | 0.1279 | 0.0203 | 0.0216 | 0.0304 | 0.0241 | 1.90 |
| Se a | 0.5458 | 0.1496 | 0.7398 | 0.0217 | 0.0278 | 0.0527 | 0.0341 | 2.69 |
| Y a | 0.4710 | 0.0321 | 0.4463 | 0.0060 | 0.0132 | 0.0199 | 0.0130 | 1.03 |
| Y a | 0.0721 | 0.4493 | 0.3404 | 0.0061 | 0.0124 | 0.0191 | 0.0126 | 0.99 |

| T (K) | Mean U of F | Mean U of Si | Mean U of Se | Mean U of Y |
| --- | --- | --- | --- | --- |
| 0 | 0.0054 | 0.0026 | 0.0025 | 0.0015 |
| 100 | 0.0143 | 0.0081 | 0.0096 | 0.0046 |
| 200 | 0.0264 | 0.0151 | 0.0186 | 0.0086 |
| 300 | 0.0389 | 0.0222 | 0.0277 | 0.0128 |
| 400 | 0.0515 | 0.0294 | 0.0368 | 0.0170 |
| 600 | 0.0768 | 0.0439 | 0.0552 | 0.0254 |
| 900 | 0.1149 | 0.0656 | 0.0827 | 0.0380 |

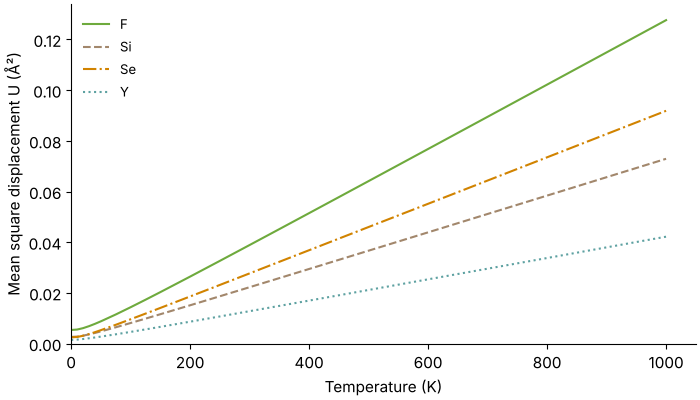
The harmonic mean square displacement along one direction in F2, averaged over directions and over each element's atoms. What remains at 0 K is zero-point motion.

### The strongest X-ray line, worked through

For 0 0 1, d = 11.9439 Å, so 2θ = 7.40° and sin θ/λ = 0.0419 per Å. Each element's sum is over its atoms in the calculated cell of 38, and holds their phases and thermal factors.

| Element | f (electrons) | Sum, real part | Imaginary part |
| --- | --- | --- | --- |
| F | 8.87 | −2.718 | 2.219 |
| Si | 13.60 | −1.656 | 0.110 |
| Se | 33.49 | 1.583 | 0.010 |
| Y | 38.16 | −1.478 | 1.171 |

Adding f times each sum gives |F| = 82.9 electrons. The line's strength is |F|² times the number of equivalent reflections, 2, times the Lorentz and polarisation factor (1 + cos²2θ)/(sin²θ·cos θ) = 477.9. Neutrons have the same form without the factor 1 + cos²2θ.

### Lines

From 2θ = 3.1° to 70°, 291 distinct reflections reach 1% of the strongest for X-rays or for neutrons. These are the 150 strongest. Reflections that overlap are listed apart.

| h k l | d (Å) | 2θ (°) | Equivalents | X-ray F (electrons) | X-ray strength (strongest = 100) | Neutron F (fm) | Neutron strength (strongest = 100) |
| --- | --- | --- | --- | --- | --- | --- | --- |
| 0 0 1 | 11.9439 | 7.40 | 2 | 82.9 | 100.0 | 30.6 | 100.0 |
| 0 1 1 | 7.0549 | 12.54 | 2 | 93.7 | 44.0 | 27.0 | 27.3 |
| 1 0 −1 | 5.4424 | 16.27 | 2 | 79.6 | 18.7 | 28.2 | 17.8 |
| 1 0 1 | 5.4314 | 16.31 | 2 | 46.0 | 6.2 | 20.6 | 9.4 |
| 0 1 2 | 5.3082 | 16.69 | 2 | 74.7 | 15.6 | 26.6 | 15.0 |
| 1 1 0 | 5.1206 | 17.30 | 2 | 98.3 | 25.1 | 38.2 | 29.0 |
| 1 1 1 | 5.0262 | 17.63 | 2 | 55.0 | 7.6 | 11.2 | 2.4 |
| 1 1 −1 | 4.4407 | 19.98 | 2 | 93.5 | 16.9 | 31.5 | 14.9 |
| 1 −1 0 | 4.3466 | 20.42 | 2 | 80.1 | 11.9 | 33.5 | 16.1 |
| −1 1 1 | 4.2938 | 20.67 | 2 | 39.2 | 2.8 | 20.6 | 5.9 |
| 1 0 −2 | 4.2748 | 20.76 | 2 | 38.1 | 2.6 | 17.8 | 4.4 |
| 1 0 2 | 4.2642 | 20.81 | 2 | 48.5 | 4.2 | 24.7 | 8.4 |
| 1 1 2 | 4.2621 | 20.82 | 2 | 115.9 | 23.8 | 35.6 | 17.5 |
| 0 1 −2 | 4.1517 | 21.39 | 2 | 30.6 | 1.6 | 20.2 | 5.4 |
| 0 0 3 | 3.9813 | 22.31 | 2 | 124.8 | 23.9 | 38.2 | 17.6 |
| 0 1 3 | 3.9251 | 22.64 | 2 | 23.0 | 0.8 | 20.0 | 4.7 |
| 1 −1 1 | 3.9032 | 22.76 | 2 | 120.3 | 21.3 | 38.7 | 17.4 |
| −1 1 2 | 3.7913 | 23.45 | 2 | 86.2 | 10.3 | 25.2 | 7.0 |
| 0 2 1 | 3.7635 | 23.62 | 2 | 50.6 | 3.5 | 20.4 | 4.5 |
| 0 2 0 | 3.6550 | 24.33 | 2 | 74.7 | 7.2 | 24.9 | 6.3 |
| 0 2 2 | 3.5275 | 25.23 | 2 | 78.3 | 7.3 | 23.2 | 5.1 |
| 1 2 1 | 3.4774 | 25.60 | 2 | 50.9 | 3.0 | 24.9 | 5.7 |
| 1 1 3 | 3.4394 | 25.88 | 2 | 66.2 | 4.9 | 21.9 | 4.4 |
| 1 2 0 | 3.3926 | 26.25 | 2 | 76.3 | 6.4 | 26.0 | 6.0 |
| 1 0 −3 | 3.3388 | 26.68 | 2 | 120.6 | 15.4 | 34.8 | 10.4 |
| 1 0 3 | 3.3312 | 26.74 | 2 | 114.0 | 13.6 | 33.9 | 9.8 |
| 1 −1 2 | 3.2903 | 27.08 | 2 | 67.7 | 4.7 | 11.7 | 1.1 |
| 1 2 2 | 3.2874 | 27.10 | 2 | 92.5 | 8.7 | 20.3 | 3.4 |
| 0 2 −1 | 3.2769 | 27.19 | 2 | 155.1 | 24.4 | 43.7 | 15.8 |
| 2 0 0 | 3.0531 | 29.23 | 2 | 150.0 | 19.6 | 46.1 | 15.3 |
| 0 1 4 | 3.0381 | 29.38 | 2 | 64.7 | 3.6 | 1.4 | 0.0 |
| 2 0 1 | 2.9562 | 30.21 | 2 | 15.7 | 0.2 | 24.3 | 4.0 |
| 1 2 3 | 2.9312 | 30.47 | 2 | 107.6 | 9.2 | 22.6 | 3.4 |
| 1 1 −3 | 2.9121 | 30.68 | 2 | 77.5 | 4.7 | 22.1 | 3.2 |
| −1 2 2 | 2.8649 | 31.20 | 2 | 97.2 | 7.2 | 29.0 | 5.4 |
| 2 1 −1 | 2.8432 | 31.44 | 2 | 70.0 | 3.6 | 8.5 | 0.5 |
| 2 1 2 | 2.7924 | 32.03 | 2 | 79.2 | 4.5 | 36.3 | 8.0 |
| 1 2 −2 | 2.6986 | 33.17 | 2 | 85.4 | 4.8 | 26.0 | 3.9 |
| 1 0 −4 | 2.6851 | 33.34 | 2 | 67.9 | 3.0 | 1.5 | 0.0 |
| 2 −1 0 | 2.6652 | 33.60 | 2 | 53.9 | 1.9 | 24.0 | 3.2 |
| −2 1 1 | 2.6535 | 33.75 | 2 | 97.5 | 6.1 | 39.3 | 8.5 |
| −1 2 3 | 2.6211 | 34.18 | 2 | 80.2 | 4.0 | 10.5 | 0.6 |
| 2 2 0 | 2.5603 | 35.02 | 2 | 69.7 | 2.9 | 28.9 | 4.3 |
| 0 1 −4 | 2.5532 | 35.12 | 2 | 62.9 | 2.3 | 24.0 | 2.9 |
| 1 2 4 | 2.5461 | 35.22 | 2 | 33.6 | 0.7 | 31.5 | 5.1 |
| −2 1 2 | 2.5215 | 35.58 | 2 | 80.1 | 3.6 | 32.9 | 5.4 |
| 2 1 3 | 2.5173 | 35.64 | 2 | 56.1 | 1.8 | 42.8 | 9.1 |
| 0 3 1 | 2.5115 | 35.72 | 2 | 14.3 | 0.1 | 26.3 | 3.4 |
| 2 2 −1 | 2.4205 | 37.11 | 2 | 24.3 | 0.3 | 46.0 | 9.8 |
| 0 0 5 | 2.3888 | 37.62 | 2 | 78.4 | 3.1 | 42.7 | 8.2 |
| 2 2 3 | 2.3424 | 38.40 | 2 | 57.8 | 1.6 | 46.0 | 9.2 |
| −1 2 4 | 2.3357 | 38.51 | 2 | 41.5 | 0.8 | 35.4 | 5.4 |
| 1 1 5 | 2.3214 | 38.76 | 2 | 20.2 | 0.2 | 31.9 | 4.4 |
| 2 1 −3 | 2.2895 | 39.32 | 2 | 64.9 | 1.9 | 37.8 | 5.9 |
| −1 1 5 | 2.2379 | 40.27 | 2 | 58.9 | 1.5 | 59.8 | 14.3 |
| 1 0 −5 | 2.2265 | 40.48 | 2 | 72.8 | 2.3 | 68.0 | 18.3 |
| 2 2 −2 | 2.2203 | 40.60 | 2 | 36.8 | 0.6 | 46.2 | 8.4 |
| 1 2 5 | 2.2024 | 40.94 | 2 | 94.9 | 3.8 | 47.9 | 8.9 |
| −2 2 1 | 2.1962 | 41.07 | 2 | 69.7 | 2.0 | 45.2 | 7.9 |
| −1 3 1 | 2.1954 | 41.08 | 2 | 39.9 | 0.7 | 28.0 | 3.0 |
| −1 3 2 | 2.1742 | 41.50 | 2 | 25.5 | 0.3 | 29.3 | 3.2 |
| 0 3 4 | 2.1668 | 41.65 | 2 | 69.4 | 1.9 | 27.6 | 2.9 |
| 1 −2 3 | 2.1640 | 41.71 | 2 | 62.6 | 1.6 | 55.2 | 11.4 |
| −2 2 2 | 2.1469 | 42.05 | 2 | 54.4 | 1.2 | 72.4 | 19.4 |
| 1 3 4 | 2.1422 | 42.15 | 2 | 76.0 | 2.3 | 66.8 | 16.4 |
| 2 0 4 | 2.1321 | 42.36 | 2 | 36.6 | 0.5 | 28.9 | 3.0 |
| 2 2 4 | 2.1310 | 42.38 | 2 | 104.6 | 4.2 | 69.7 | 17.7 |
| 2 −1 3 | 2.1263 | 42.48 | 2 | 46.8 | 0.8 | 32.9 | 3.9 |
| 2 3 1 | 2.1244 | 42.52 | 2 | 67.6 | 1.8 | 37.9 | 5.2 |
| 0 1 −5 | 2.1218 | 42.57 | 2 | 98.5 | 3.7 | 46.9 | 7.9 |
| 2 3 2 | 2.1042 | 42.95 | 2 | 53.0 | 1.1 | 35.2 | 4.4 |
| −1 3 3 | 2.0868 | 43.32 | 2 | 73.6 | 2.0 | 31.2 | 3.4 |
| −2 1 4 | 2.0857 | 43.35 | 2 | 90.2 | 3.0 | 49.9 | 8.7 |
| 2 −2 1 | 2.0846 | 43.37 | 2 | 94.6 | 3.3 | 29.4 | 3.0 |
| 0 3 −2 | 2.0840 | 43.38 | 2 | 52.6 | 1.0 | 28.8 | 2.9 |
| 0 2 −4 | 2.0758 | 43.56 | 2 | 166.5 | 10.1 | 96.0 | 32.0 |
| 1 3 −2 | 2.0639 | 43.83 | 2 | 80.0 | 2.3 | 37.1 | 4.7 |
| −2 2 3 | 2.0387 | 44.40 | 2 | 62.1 | 1.3 | 41.6 | 5.8 |
| 3 0 0 | 2.0354 | 44.48 | 2 | 52.4 | 1.0 | 52.1 | 9.1 |
| 1 2 −4 | 2.0252 | 44.71 | 2 | 86.8 | 2.6 | 34.7 | 4.0 |
| 3 0 −1 | 2.0073 | 45.13 | 2 | 85.1 | 2.4 | 39.4 | 5.1 |
| 3 0 1 | 2.0056 | 45.17 | 2 | 33.8 | 0.4 | 48.6 | 7.7 |
| 2 2 −3 | 2.0039 | 45.21 | 2 | 56.3 | 1.1 | 58.2 | 11.0 |
| 3 1 −1 | 1.9986 | 45.34 | 2 | 63.7 | 1.3 | 38.9 | 4.9 |
| 0 0 6 | 1.9906 | 45.53 | 2 | 42.5 | 0.6 | 34.1 | 3.7 |
| 3 1 2 | 1.9799 | 45.79 | 2 | 130.1 | 5.5 | 69.0 | 15.1 |
| 2 1 5 | 1.9651 | 46.16 | 2 | 92.4 | 2.7 | 34.2 | 3.7 |
| 0 3 5 | 1.9642 | 46.18 | 2 | 60.5 | 1.2 | 32.6 | 3.3 |
| 0 2 6 | 1.9626 | 46.22 | 2 | 105.4 | 3.5 | 32.0 | 3.2 |
| −1 3 4 | 1.9547 | 46.42 | 2 | 62.0 | 1.2 | 30.4 | 2.9 |
| 2 −2 2 | 1.9516 | 46.49 | 2 | 27.9 | 0.2 | 31.1 | 3.0 |
| 1 3 5 | 1.9456 | 46.65 | 2 | 72.0 | 1.6 | 41.8 | 5.4 |
| −1 1 6 | 1.9206 | 47.29 | 2 | 33.2 | 0.3 | 40.0 | 4.8 |
| 2 2 5 | 1.9168 | 47.39 | 2 | 49.7 | 0.7 | 43.9 | 5.8 |
| 1 −2 4 | 1.9106 | 47.55 | 2 | 45.5 | 0.6 | 33.3 | 3.3 |
| 1 0 −6 | 1.8940 | 48.00 | 2 | 83.0 | 2.0 | 32.7 | 3.1 |
| 1 4 2 | 1.8906 | 48.09 | 2 | 139.7 | 5.7 | 63.4 | 11.8 |
| 1 4 1 | 1.8858 | 48.22 | 2 | 118.7 | 4.1 | 73.4 | 15.7 |
| 0 4 1 | 1.8768 | 48.46 | 2 | 90.9 | 2.4 | 72.3 | 15.1 |
| 3 1 3 | 1.8741 | 48.54 | 2 | 82.8 | 1.9 | 39.2 | 4.4 |
| 2 3 −2 | 1.8478 | 49.28 | 2 | 94.7 | 2.5 | 48.1 | 6.5 |
| 3 −1 1 | 1.8408 | 49.48 | 2 | 82.0 | 1.8 | 36.2 | 3.7 |
| 0 4 0 | 1.8275 | 49.86 | 2 | 95.3 | 2.4 | 71.2 | 14.0 |
| −1 2 6 | 1.8232 | 49.98 | 2 | 82.9 | 1.8 | 44.3 | 5.4 |
| 3 0 −3 | 1.8141 | 50.25 | 2 | 74.8 | 1.5 | 32.5 | 2.9 |
| 0 1 −6 | 1.8111 | 50.34 | 2 | 88.7 | 2.1 | 35.7 | 3.5 |
| 3 0 3 | 1.8105 | 50.36 | 2 | 65.4 | 1.1 | 37.2 | 3.7 |
| −1 3 5 | 1.8023 | 50.61 | 2 | 64.9 | 1.1 | 34.6 | 3.2 |
| 2 −2 3 | 1.7989 | 50.71 | 2 | 52.2 | 0.7 | 34.2 | 3.1 |
| −2 3 1 | 1.7959 | 50.80 | 2 | 85.6 | 1.9 | 38.8 | 4.0 |
| 1 2 −5 | 1.7730 | 51.50 | 2 | 97.3 | 2.3 | 48.0 | 6.0 |
| 0 3 6 | 1.7694 | 51.61 | 2 | 55.7 | 0.8 | 37.5 | 3.7 |
| 2 −3 0 | 1.7676 | 51.67 | 2 | 109.1 | 2.9 | 46.4 | 5.6 |
| 3 −1 2 | 1.7623 | 51.84 | 2 | 82.8 | 1.7 | 35.3 | 3.2 |
| 3 2 −2 | 1.7622 | 51.84 | 2 | 98.9 | 2.4 | 43.7 | 4.9 |
| 1 3 6 | 1.7556 | 52.05 | 2 | 82.1 | 1.6 | 43.4 | 4.8 |
| 0 4 −1 | 1.7435 | 52.44 | 2 | 66.7 | 1.1 | 35.5 | 3.2 |
| 3 3 2 | 1.7203 | 53.20 | 2 | 84.8 | 1.7 | 34.3 | 2.9 |
| 3 2 4 | 1.7155 | 53.36 | 2 | 37.7 | 0.3 | 34.1 | 2.9 |
| 0 0 7 | 1.7063 | 53.67 | 2 | 96.3 | 2.1 | 56.2 | 7.7 |
| 2 4 0 | 1.6963 | 54.01 | 2 | 83.2 | 1.5 | 41.4 | 4.1 |
| 1 3 −4 | 1.6843 | 54.43 | 2 | 72.5 | 1.2 | 48.3 | 5.6 |
| 3 0 −4 | 1.6838 | 54.45 | 2 | 82.0 | 1.5 | 39.4 | 3.7 |
| 2 0 −6 | 1.6694 | 54.96 | 2 | 68.1 | 1.0 | 52.7 | 6.5 |
| 0 4 5 | 1.6620 | 55.22 | 2 | 135.4 | 3.9 | 62.2 | 9.0 |
| 3 −1 3 | 1.6600 | 55.29 | 2 | 112.1 | 2.7 | 67.3 | 10.6 |
| −2 3 4 | 1.6572 | 55.40 | 2 | 67.4 | 1.0 | 51.5 | 6.2 |
| −1 3 6 | 1.6484 | 55.72 | 2 | 73.5 | 1.1 | 37.8 | 3.3 |
| 2 −2 4 | 1.6452 | 55.84 | 2 | 108.1 | 2.4 | 51.5 | 6.1 |
| 0 4 −2 | 1.6384 | 56.09 | 2 | 101.2 | 2.1 | 53.2 | 6.4 |
| 1 3 7 | 1.5836 | 58.21 | 2 | 72.8 | 1.0 | 37.0 | 2.9 |
| 0 4 6 | 1.5493 | 59.63 | 2 | 81.4 | 1.2 | 54.9 | 6.2 |
| 4 1 0 | 1.5463 | 59.76 | 2 | 82.5 | 1.2 | 51.9 | 5.6 |
| 0 1 8 | 1.5388 | 60.08 | 2 | 66.1 | 0.8 | 39.7 | 3.2 |
| 1 4 −3 | 1.5301 | 60.45 | 2 | 91.4 | 1.4 | 47.2 | 4.5 |
| 4 1 −1 | 1.5239 | 60.73 | 2 | 114.7 | 2.2 | 58.3 | 6.8 |
| 1 3 −5 | 1.5207 | 60.87 | 2 | 70.5 | 0.8 | 46.3 | 4.3 |
| 4 0 1 | 1.5138 | 61.18 | 2 | 44.8 | 0.3 | 48.3 | 4.6 |
| 1 1 8 | 1.5037 | 61.63 | 2 | 63.5 | 0.7 | 41.7 | 3.4 |
| 0 0 8 | 1.4930 | 62.12 | 2 | 51.9 | 0.4 | 38.7 | 2.9 |
| 2 0 −7 | 1.4910 | 62.21 | 2 | 74.6 | 0.9 | 41.4 | 3.3 |
| 1 0 −8 | 1.4511 | 64.12 | 2 | 90.0 | 1.2 | 63.9 | 7.6 |
| 4 −1 0 | 1.4473 | 64.31 | 2 | 84.8 | 1.1 | 39.7 | 2.9 |
| 4 0 −3 | 1.4266 | 65.36 | 2 | 56.4 | 0.5 | 57.7 | 6.0 |
| 4 1 4 | 1.4017 | 66.67 | 2 | 72.8 | 0.7 | 55.1 | 5.3 |
| 2 1 8 | 1.3923 | 67.18 | 2 | 72.8 | 0.7 | 48.9 | 4.2 |
| 1 3 −6 | 1.3783 | 67.95 | 2 | 59.1 | 0.5 | 46.3 | 3.7 |
| 1 −5 0 | 1.3715 | 68.34 | 2 | 47.6 | 0.3 | 43.0 | 3.1 |
| 3 −3 2 | 1.3626 | 68.85 | 2 | 86.1 | 1.0 | 58.8 | 5.8 |
| 4 0 −4 | 1.3606 | 68.96 | 2 | 32.6 | 0.1 | 44.9 | 3.4 |

## Limits

As a test, six supercells were drawn from the harmonic phonons' own distribution of displacements, with zero-point motion. This is the rms force that the harmonic constants miss in them, as a share of the whole, at the first of 100, 300 and 600 K where it passes 40%. The test's supercell is smaller than the phonons', and has harmonic constants of its own. A large share need not shift an element's mean frequency much.

| T (K) | All atoms of F2 | F | Si | Se | Y |
| --- | --- | --- | --- | --- | --- |
| 300 | 49% | 54% | 36% | 43% | 30% |

Texture, absorption, anomalous scattering and diffuse scattering are left out. Each ordering is periodic, so lines that come only from its order would be weaker, broader or absent in a disordered sample. With the force constants interpolated between the supercell's own wave vectors, F2 has imaginary modes down to 0.39i THz, which are left out of any sum that meets them. At q = (0, 0, 1/2) in the conventional cell's reciprocal axes, interpolation gives 0.39i THz, and a supercell that holds that wave vector gives 0.30 THz. So that mode is an artefact of the interpolation. False softness tends to overstate the atoms' thermal motion, and makes other values that hang on the lowest modes less sure. In F2 49% of the rms force at 300 K isn't harmonic, so its values at that temperature and above are rough. No separate long-range electric term is added to the phonons, so the splitting of longitudinal from transverse optical modes is missing at Γ and rough near it.
